# The electronic structure of V2CrGeF20, state by state (part 1 of 2)

The nominal charges in V2CrGeF20 are V +5, Cr +6, Ge +4 and F -1. A search with a learned interatomic potential found its low states, of which a few were chosen to stand for the rest. The states were relaxed in DFT (VASP 6.6.1, r²SCAN+rVV10, PAW, a cutoff of 600 eV, no spin-orbit coupling and no U), keeping their symmetry. They were picked by the potential's energies, as the lowest states of the close polymorphs and of some unlike ones, with samples of the orderings, so some low states are left out. The relaxations used a coarser k-mesh than the final energies and bands. Spins started parallel, so other magnetic orders weren't tried here. A structure is given by its space group, its conventional cell in Å and degrees, and one atom of each site, with its Wyckoff position and fractional coordinates. Wave vectors and meshes refer to the primitive cell that was calculated, which isn't always the one printed. An atom's neighbours are those within 1.2 times the distance of its nearest, with each distance scaled by the two atoms' covalent radii, and any within the sum of those radii.

F1-1, one ordering of polymorph F1, has 48 atoms in the cell that was calculated.
Its relaxation, from the learned potential's structure, with the volume in Å³/atom, the pressure in GPa, the largest force in eV/Å and the energy in meV/atom above the last step's:
13.652 +1.19 0.597 +1.95
13.380 +1.40 0.595 +1.54
13.219 +0.23 0.090 +0.20
13.534 -0.84 0.247 +0.67
13.408 -0.12 0.040 +0.08
13.340 -0.04 0.067 +0.11
13.304 -0.01 0.034 0.00
Relaxed:
P1; a 5.353, b 9.311, c 14.065, α 106.7, β 93.9, γ 105.5
V 0.677 0.040 0.727
V 0.702 0.045 0.110
V 0.393 0.484 0.754
V 0.205 0.996 0.286
Cr 0.469 0.496 0.106
Cr 0.408 0.582 0.433
Ge 0.045 0.815 0.577
Ge 0.943 0.518 0.943
F 0.579 0.856 0.029
F 0.230 0.589 0.044
F 0.744 0.596 0.037
F 0.931 0.112 0.043
F 0.466 0.114 0.068
F 0.856 0.339 0.965
F 0.212 0.660 0.541
F 0.499 0.771 0.435
F 0.127 0.519 0.349
F 0.724 0.657 0.538
F 0.874 0.967 0.614
F 0.588 0.517 0.345
F 0.375 0.353 0.993
F 0.480 0.095 0.810
F 0.223 0.413 0.161
F 0.748 0.201 0.686
F 0.558 0.679 0.190
F 0.953 0.092 0.811
F 0.693 0.430 0.157
F 0.057 0.800 0.697
F 0.647 0.437 0.844
F 0.816 0.197 0.223
F 0.448 0.956 0.192
F 0.138 0.437 0.848
F 0.026 0.693 0.918
F 0.947 0.956 0.166
F 0.799 0.328 0.435
F 0.798 0.287 0.523
F 0.033 0.829 0.458
F 0.348 0.428 0.478
F 0.580 0.843 0.715
F 0.369 0.969 0.615
F 0.102 0.793 0.253
F 0.498 0.665 0.845
F 0.965 0.031 0.355
F 0.626 0.515 0.681
F 0.312 0.185 0.277
F 0.289 0.281 0.706
F 0.437 0.028 0.385
F 0.152 0.516 0.687
V has 6 F at 1.69–2.03 Å; Cr has 6 F at 1.69–2.01 Å; Ge has 6 F at 1.72–1.87 Å.
By those neighbours, the V polyhedra share corners with one another and form isolated groups and chains; no two Cr share an anion; no two Ge share an anion. All the bonds between cations and anions together form isolated groups and chains.

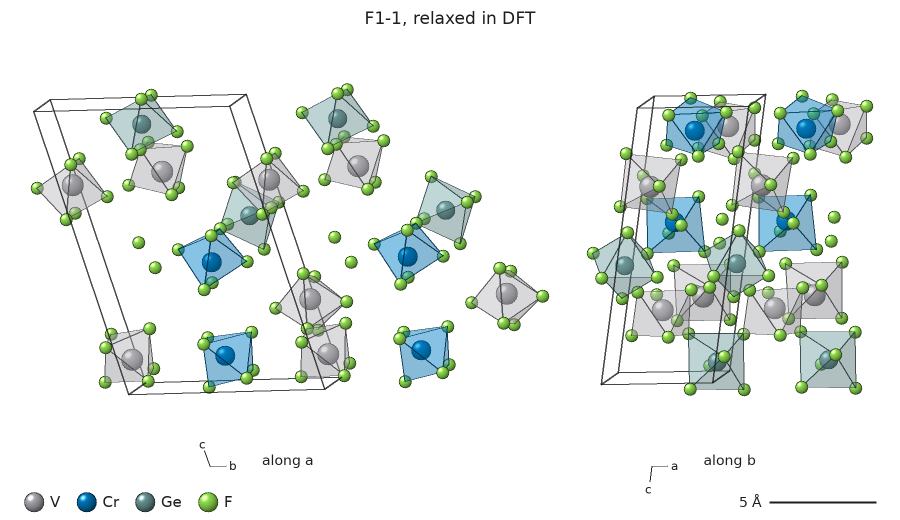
F1-1, relaxed in DFT, seen along a (left) and along b (right), with its conventional cell outlined. Polyhedra are drawn round V, Cr and Ge.

Volume 13.30 Å³/atom. Energy +26.1 meV/atom above DFT's lowest, where the learned potential had 0.0 above its own lowest of these.
On the final k-mesh, 5×3×2, the largest force is 0.029 eV/Å.
The gap is 0.73 eV, and direct to within rounding.
The valence top lies at k = (-0.400, 0.333, 0.000) in the calculated cell's axes in the up spin, and is 64% Cr d and 36% F p. Its inverse masses along x, y and z are 0.21, 0.01 and 0.01 per electron mass.
The conduction bottom lies at k = (0.400, 0.333, 0.000) in the calculated cell's axes in the up spin, and is 72% Cr d and 28% F p. Its inverse masses along x, y and z are 0.09, 0.01 and 0.00 per electron mass.
The net moment's size is 2.00 μB for the 48 atoms, with F -0.06 to 0.04 and Cr 0.98 in the atoms' spheres.
The relaxation and the bands in r²SCAN+rVV10 took 13923 s on 16 CPU cores (AMD EPYC).
The density of states per eV and atom, smeared by 0.1 eV, against the energy in eV from the valence top. An orbital's share counts only what lies in the atoms' spheres. Energies with no states are left out. Columns: total, F p, V d, Cr d, Ge s, Ge p, up, down.
-8.0: 0.22 0.11 0.00 0.00 0.06 0.00 0.11 0.11
-7.8: 0.17 0.09 0.00 0.00 0.05 0.00 0.08 0.09
-7.6: 0.01 0.00 0.00 0.00 0.00 0.00 0.00 0.00
-7.0: 0.09 0.08 0.00 0.00 0.00 0.00 0.04 0.04
-6.8: 0.11 0.10 0.00 0.00 0.00 0.00 0.06 0.06
-6.4: 0.06 0.03 0.00 0.01 0.00 0.00 0.05 0.01
-6.2: 0.35 0.22 0.01 0.05 0.00 0.02 0.20 0.14
-6.0: 0.65 0.41 0.03 0.06 0.00 0.04 0.31 0.34
-5.8: 0.22 0.14 0.01 0.02 0.00 0.01 0.08 0.14
-5.6: 0.47 0.29 0.09 0.02 0.00 0.00 0.26 0.21
-5.4: 0.83 0.51 0.10 0.07 0.00 0.00 0.47 0.36
-5.2: 0.91 0.56 0.07 0.09 0.00 0.00 0.47 0.45
-5.0: 0.98 0.62 0.11 0.05 0.00 0.00 0.49 0.50
-4.8: 1.06 0.68 0.11 0.03 0.00 0.00 0.53 0.53
-4.6: 1.07 0.72 0.09 0.02 0.00 0.01 0.53 0.54
-4.4: 0.92 0.64 0.06 0.02 0.00 0.01 0.44 0.48
-4.2: 1.04 0.74 0.05 0.02 0.00 0.02 0.50 0.55
-4.0: 1.03 0.75 0.03 0.01 0.00 0.02 0.49 0.53
-3.8: 0.86 0.65 0.02 0.01 0.00 0.01 0.41 0.45
-3.6: 0.79 0.60 0.01 0.01 0.00 0.01 0.40 0.39
-3.4: 0.70 0.54 0.01 0.00 0.00 0.01 0.35 0.35
-3.2: 0.78 0.61 0.01 0.00 0.00 0.00 0.39 0.38
-3.0: 1.02 0.81 0.01 0.00 0.00 0.00 0.50 0.52
-2.8: 1.13 0.93 0.01 0.00 0.00 0.00 0.57 0.56
-2.6: 1.16 0.97 0.00 0.00 0.00 0.00 0.60 0.56
-2.4: 1.44 1.21 0.00 0.00 0.00 0.00 0.72 0.72
-2.2: 1.59 1.35 0.00 0.00 0.00 0.00 0.80 0.78
-2.0: 1.52 1.30 0.01 0.00 0.00 0.00 0.76 0.76
-1.8: 0.87 0.75 0.00 0.00 0.00 0.00 0.41 0.46
-1.6: 0.39 0.34 0.00 0.00 0.00 0.00 0.19 0.20
-1.4: 0.80 0.67 0.00 0.00 0.00 0.00 0.40 0.40
-1.2: 0.81 0.68 0.00 0.00 0.00 0.00 0.41 0.40
-1.0: 0.65 0.56 0.00 0.00 0.00 0.00 0.32 0.33
-0.8: 0.08 0.07 0.00 0.00 0.00 0.00 0.04 0.04
-0.4: 0.02 0.01 0.00 0.01 0.00 0.00 0.02 0.00
-0.2: 0.11 0.03 0.00 0.07 0.00 0.00 0.11 0.00
0.0: 0.08 0.02 0.00 0.05 0.00 0.00 0.08 0.00
0.2: 0.01 0.00 0.00 0.00 0.00 0.00 0.01 0.00
0.6: 0.03 0.01 0.00 0.02 0.00 0.00 0.03 0.00
0.8: 0.13 0.03 0.00 0.08 0.00 0.00 0.13 0.00
1.0: 0.12 0.03 0.00 0.08 0.00 0.00 0.12 0.00
1.2: 0.13 0.03 0.00 0.09 0.00 0.00 0.13 0.00
1.4: 0.05 0.01 0.00 0.03 0.00 0.00 0.02 0.03
1.6: 0.14 0.03 0.00 0.10 0.00 0.00 0.00 0.14
1.8: 0.30 0.06 0.09 0.12 0.00 0.00 0.06 0.24
2.0: 0.45 0.08 0.28 0.05 0.00 0.00 0.19 0.26
2.2: 0.42 0.08 0.30 0.00 0.00 0.00 0.21 0.21
2.4: 0.69 0.14 0.48 0.01 0.00 0.00 0.34 0.35
2.6: 0.77 0.15 0.47 0.09 0.00 0.00 0.33 0.44
2.8: 0.32 0.06 0.17 0.06 0.00 0.00 0.12 0.20
3.0: 0.01 0.00 0.01 0.00 0.00 0.00 0.01 0.01
3.4: 0.05 0.02 0.00 0.02 0.00 0.00 0.04 0.01
3.6: 0.32 0.17 0.00 0.11 0.00 0.00 0.24 0.09
3.8: 0.28 0.10 0.00 0.15 0.00 0.00 0.20 0.08
4.0: 0.15 0.04 0.00 0.10 0.00 0.00 0.04 0.11
4.2: 0.14 0.03 0.04 0.05 0.00 0.00 0.03 0.11
4.4: 0.39 0.09 0.18 0.08 0.00 0.00 0.14 0.25
4.6: 0.31 0.07 0.18 0.03 0.00 0.00 0.13 0.18
4.8: 0.07 0.02 0.05 0.00 0.00 0.00 0.04 0.04
5.0: 0.12 0.03 0.08 0.00 0.00 0.00 0.06 0.06
5.2: 0.33 0.08 0.22 0.00 0.00 0.00 0.16 0.16
5.4: 0.15 0.04 0.10 0.00 0.00 0.00 0.07 0.07
5.6: 0.15 0.04 0.10 0.00 0.00 0.00 0.07 0.07
5.8: 0.21 0.05 0.14 0.00 0.00 0.00 0.11 0.11
6.0: 0.04 0.01 0.03 0.00 0.00 0.00 0.02 0.02
6.8: 0.01 0.00 0.00 0.00 0.00 0.00 0.00 0.00
7.0: 0.06 0.02 0.00 0.00 0.02 0.00 0.03 0.03
7.2: 0.13 0.04 0.00 0.00 0.05 0.00 0.07 0.07
7.4: 0.14 0.05 0.00 0.00 0.06 0.00 0.07 0.07
7.6: 0.08 0.03 0.00 0.00 0.03 0.00 0.04 0.04
9.4: 0.01 0.00 0.00 0.00 0.00 0.00 0.01 0.01
9.6: 0.05 0.00 0.00 0.00 0.00 0.00 0.03 0.02
9.8: 0.10 0.01 0.00 0.00 0.00 0.00 0.05 0.05
10.0: 0.07 0.01 0.00 0.00 0.00 0.00 0.03 0.03
10.2: 0.08 0.01 0.00 0.00 0.00 0.00 0.04 0.04
10.4: 0.12 0.01 0.00 0.00 0.00 0.00 0.06 0.06
10.6: 0.08 0.01 0.00 0.00 0.00 0.00 0.04 0.04
10.8: 0.06 0.01 0.00 0.00 0.00 0.00 0.03 0.03
11.0: 0.10 0.01 0.00 0.00 0.00 0.00 0.05 0.05
11.2: 0.12 0.01 0.00 0.00 0.00 0.01 0.06 0.06
11.4: 0.19 0.02 0.00 0.00 0.00 0.01 0.09 0.09
11.6: 0.19 0.02 0.00 0.00 0.00 0.02 0.09 0.10
11.8: 0.19 0.03 0.00 0.00 0.00 0.02 0.10 0.09
12.0: 0.22 0.03 0.00 0.00 0.00 0.03 0.11 0.11
12.2: 0.22 0.03 0.00 0.00 0.00 0.04 0.11 0.11
12.4: 0.26 0.04 0.00 0.00 0.00 0.05 0.13 0.13
12.6: 0.25 0.04 0.00 0.00 0.00 0.04 0.12 0.12
12.8: 0.20 0.03 0.00 0.00 0.00 0.02 0.10 0.10
13.0: 0.23 0.03 0.00 0.00 0.00 0.02 0.11 0.11
13.2: 0.25 0.03 0.00 0.00 0.00 0.02 0.13 0.13
13.4: 0.23 0.03 0.00 0.00 0.00 0.02 0.11 0.11
13.6: 0.23 0.03 0.00 0.00 0.00 0.02 0.12 0.11
13.8: 0.22 0.03 0.00 0.00 0.00 0.02 0.11 0.11
14.0: 0.23 0.03 0.00 0.00 0.00 0.02 0.12 0.11

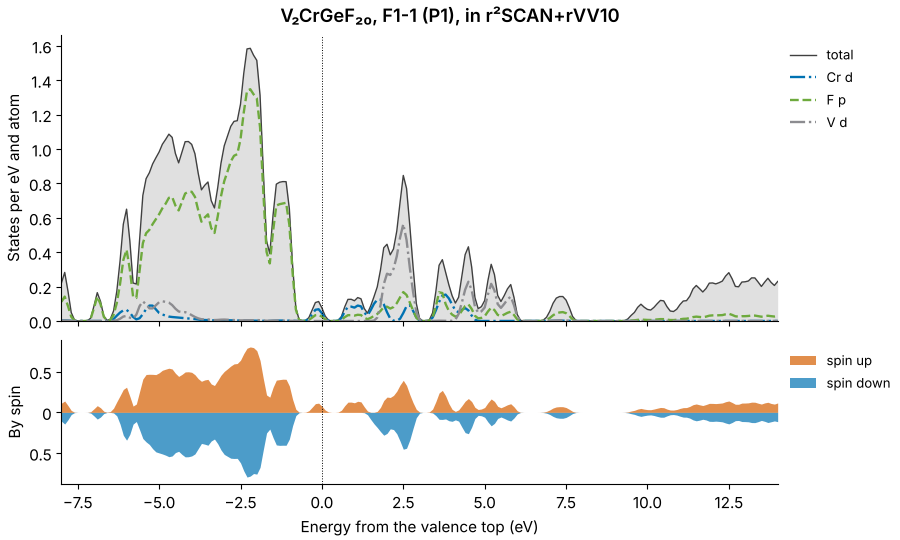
Density of states of F1-1, smeared by 0.1 eV. The gap on the k-mesh is 0.73 eV. The valence top has most weight on Cr d, and the conduction bottom on Cr d. No bands along a path were calculated for this cell of 48 atoms.

F1-10, an ordering of polymorph F1, has 48 atoms in the cell that was calculated.
Its relaxation, from the learned potential's structure, with the volume in Å³/atom, the pressure in GPa, the largest force in eV/Å and the energy in meV/atom above the last step's:
13.637 +1.19 0.620 +2.03
13.366 +1.40 0.621 +1.65
13.191 +0.21 0.083 +0.28
13.428 -0.68 0.224 +0.84
13.402 -0.24 0.062 +0.20
13.377 -0.15 0.085 +0.25
13.290 +0.02 0.052 +0.03
13.298 +0.03 0.051 +0.08
13.377 -0.19 0.052 +0.03
13.308 0.00 0.025 0.00
Relaxed:
P1; a 5.346, b 9.315, c 14.091, α 107.2, β 94.6, γ 104.7
V 0.678 0.043 0.726
V 0.471 0.491 0.108
V 0.689 0.041 0.114
V 0.390 0.489 0.754
Cr 0.203 0.996 0.285
Cr 0.407 0.579 0.432
Ge 0.045 0.816 0.576
Ge 0.945 0.521 0.944
F 0.574 0.852 0.031
F 0.236 0.588 0.045
F 0.744 0.594 0.040
F 0.906 0.110 0.044
F 0.444 0.108 0.074
F 0.863 0.341 0.963
F 0.217 0.661 0.540
F 0.496 0.766 0.432
F 0.124 0.514 0.348
F 0.727 0.656 0.536
F 0.871 0.967 0.611
F 0.584 0.507 0.344
F 0.378 0.347 0.991
F 0.485 0.099 0.810
F 0.222 0.409 0.160
F 0.742 0.203 0.684
F 0.561 0.677 0.195
F 0.961 0.099 0.808
F 0.706 0.427 0.156
F 0.063 0.803 0.696
F 0.648 0.443 0.844
F 0.815 0.198 0.225
F 0.459 0.954 0.197
F 0.140 0.444 0.848
F 0.024 0.700 0.925
F 0.948 0.955 0.167
F 0.801 0.322 0.433
F 0.799 0.284 0.523
F 0.028 0.825 0.455
F 0.350 0.427 0.478
F 0.589 0.847 0.715
F 0.367 0.970 0.614
F 0.105 0.797 0.253
F 0.494 0.671 0.844
F 0.972 0.035 0.358
F 0.622 0.519 0.681
F 0.308 0.179 0.276
F 0.288 0.286 0.706
F 0.431 0.028 0.387
F 0.146 0.519 0.685
V has 6 F at 1.69–2.03 Å; Cr has 6 F at 1.69–1.99 Å; Ge has 6 F at 1.72–1.87 Å.
By those neighbours, no two V share an anion; no two Cr share an anion; no two Ge share an anion. All the bonds between cations and anions together form isolated groups and chains.

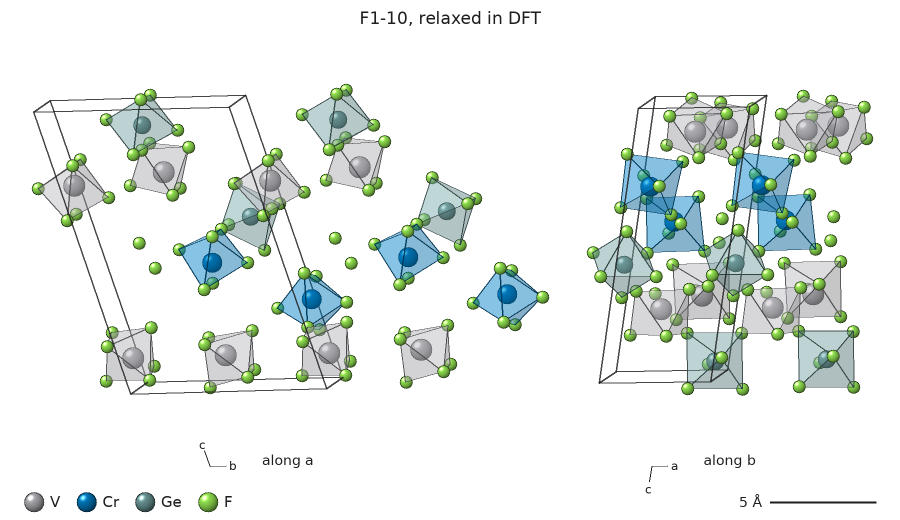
F1-10, relaxed in DFT, seen along a (left) and along b (right), with its conventional cell outlined. Polyhedra are drawn round V, Cr and Ge.

Volume 13.31 Å³/atom. Energy +27.1 meV/atom above DFT's lowest, where the learned potential had +1.4 above its own lowest of these.
On the final k-mesh, 5×3×2, the largest force is 0.028 eV/Å.
The gap is 0.48 eV, and direct to within 0.005 eV.
The valence top lies at k = (0.400, 0.333, 0.000) in the calculated cell's axes in the up spin, and is 64% Cr d and 35% F p. Its inverse masses along x, y and z are 0.21, 0.00 and -0.01 per electron mass.
The conduction bottom lies at k = (-0.400, 0.333, 0.000) in the calculated cell's axes in the up spin, and is 72% Cr d and 28% F p. Its inverse masses along x, y and z are 0.09, 0.02 and 0.00 per electron mass.
The net moment's size is 2.00 μB for the 48 atoms, with F -0.06 to 0.04 and Cr 0.97 in the atoms' spheres.
The relaxation and the bands in r²SCAN+rVV10 took 13070 s on 16 CPU cores (AMD EPYC).
The density of states per eV and atom, smeared by 0.1 eV, against the energy in eV from the valence top. An orbital's share counts only what lies in the atoms' spheres. Energies with no states are left out. Columns: total, F p, V d, Cr d, Ge s, Ge p, up, down.
-8.0: 0.11 0.05 0.00 0.00 0.03 0.00 0.05 0.05
-7.2: 0.09 0.08 0.00 0.00 0.00 0.00 0.05 0.05
-7.0: 0.11 0.09 0.00 0.00 0.00 0.00 0.05 0.05
-6.6: 0.08 0.05 0.00 0.02 0.00 0.00 0.07 0.02
-6.4: 0.42 0.27 0.03 0.03 0.00 0.03 0.21 0.21
-6.2: 0.55 0.35 0.04 0.04 0.00 0.03 0.28 0.27
-6.0: 0.19 0.12 0.01 0.03 0.00 0.00 0.09 0.10
-5.8: 0.64 0.39 0.09 0.05 0.00 0.00 0.33 0.31
-5.6: 0.96 0.60 0.12 0.06 0.00 0.00 0.49 0.46
-5.4: 0.83 0.52 0.09 0.05 0.00 0.00 0.43 0.40
-5.2: 1.10 0.69 0.11 0.05 0.00 0.01 0.56 0.54
-5.0: 1.10 0.71 0.11 0.04 0.00 0.00 0.55 0.55
-4.8: 0.94 0.65 0.07 0.03 0.00 0.01 0.46 0.48
-4.6: 0.92 0.64 0.05 0.03 0.00 0.01 0.46 0.46
-4.4: 1.02 0.73 0.04 0.02 0.00 0.02 0.50 0.52
-4.2: 0.94 0.69 0.02 0.01 0.00 0.02 0.46 0.49
-4.0: 0.78 0.58 0.01 0.01 0.00 0.00 0.36 0.42
-3.8: 0.96 0.74 0.01 0.01 0.00 0.01 0.47 0.50
-3.6: 0.72 0.56 0.01 0.00 0.00 0.01 0.37 0.35
-3.4: 0.86 0.67 0.01 0.01 0.00 0.00 0.43 0.43
-3.2: 0.95 0.76 0.01 0.00 0.00 0.00 0.46 0.48
-3.0: 1.20 0.99 0.01 0.00 0.00 0.00 0.61 0.59
-2.8: 1.15 0.96 0.00 0.00 0.00 0.00 0.59 0.57
-2.6: 1.49 1.26 0.00 0.00 0.00 0.00 0.75 0.75
-2.4: 1.59 1.35 0.00 0.00 0.00 0.00 0.80 0.78
-2.2: 1.47 1.26 0.01 0.00 0.00 0.00 0.74 0.73
-2.0: 0.64 0.55 0.00 0.00 0.00 0.00 0.31 0.33
-1.8: 0.47 0.40 0.00 0.00 0.00 0.00 0.23 0.24
-1.6: 0.80 0.67 0.00 0.00 0.00 0.00 0.39 0.40
-1.4: 0.82 0.69 0.00 0.00 0.00 0.00 0.40 0.42
-1.2: 0.52 0.45 0.00 0.00 0.00 0.00 0.26 0.26
-1.0: 0.08 0.07 0.00 0.00 0.00 0.00 0.04 0.04
-0.6: 0.04 0.01 0.00 0.02 0.00 0.00 0.04 0.00
-0.4: 0.06 0.02 0.00 0.04 0.00 0.00 0.06 0.00
-0.2: 0.04 0.01 0.00 0.02 0.00 0.00 0.04 0.00
0.0: 0.06 0.02 0.00 0.04 0.00 0.00 0.06 0.00
0.2: 0.01 0.00 0.00 0.00 0.00 0.00 0.01 0.00
0.4: 0.05 0.01 0.00 0.03 0.00 0.00 0.05 0.00
0.6: 0.06 0.02 0.00 0.04 0.00 0.00 0.06 0.00
0.8: 0.15 0.04 0.00 0.10 0.00 0.00 0.15 0.00
1.0: 0.08 0.02 0.00 0.06 0.00 0.00 0.08 0.00
1.2: 0.12 0.03 0.00 0.08 0.00 0.00 0.07 0.05
1.4: 0.11 0.02 0.01 0.07 0.00 0.00 0.01 0.10
1.6: 0.40 0.07 0.19 0.10 0.00 0.00 0.13 0.27
1.8: 0.51 0.10 0.30 0.07 0.00 0.00 0.20 0.31
2.0: 0.64 0.12 0.44 0.02 0.00 0.00 0.31 0.33
2.2: 0.73 0.15 0.50 0.03 0.00 0.00 0.35 0.38
2.4: 0.46 0.09 0.28 0.05 0.00 0.00 0.20 0.26
2.6: 0.14 0.03 0.08 0.02 0.00 0.00 0.06 0.08
2.8: 0.08 0.01 0.01 0.06 0.00 0.00 0.00 0.08
3.0: 0.01 0.00 0.00 0.00 0.00 0.00 0.00 0.01
3.2: 0.06 0.02 0.00 0.03 0.00 0.00 0.06 0.01
3.4: 0.27 0.15 0.00 0.09 0.00 0.00 0.18 0.09
3.6: 0.23 0.09 0.01 0.10 0.00 0.00 0.15 0.08
3.8: 0.16 0.04 0.01 0.09 0.00 0.00 0.11 0.06
4.0: 0.30 0.07 0.10 0.09 0.00 0.00 0.10 0.20
4.2: 0.40 0.09 0.21 0.05 0.00 0.00 0.15 0.24
4.4: 0.23 0.05 0.12 0.04 0.00 0.00 0.08 0.15
4.6: 0.02 0.00 0.01 0.00 0.00 0.00 0.01 0.01
4.8: 0.17 0.04 0.11 0.01 0.00 0.00 0.10 0.07
5.0: 0.50 0.12 0.31 0.02 0.00 0.00 0.24 0.26
5.2: 0.15 0.04 0.10 0.01 0.00 0.00 0.07 0.09
5.4: 0.08 0.02 0.05 0.00 0.00 0.00 0.04 0.04
5.6: 0.12 0.03 0.08 0.00 0.00 0.00 0.06 0.07
5.8: 0.01 0.00 0.00 0.00 0.00 0.00 0.00 0.00
6.6: 0.01 0.00 0.00 0.00 0.00 0.00 0.01 0.00
6.8: 0.08 0.02 0.00 0.00 0.03 0.00 0.04 0.04
7.0: 0.14 0.05 0.01 0.00 0.05 0.00 0.07 0.07
7.2: 0.14 0.05 0.01 0.00 0.05 0.00 0.07 0.07
7.4: 0.05 0.02 0.00 0.00 0.02 0.00 0.02 0.03
9.2: 0.02 0.00 0.00 0.00 0.00 0.00 0.01 0.01
9.4: 0.05 0.00 0.00 0.00 0.00 0.00 0.03 0.03
9.6: 0.09 0.01 0.00 0.00 0.00 0.00 0.05 0.05
9.8: 0.07 0.01 0.00 0.00 0.00 0.00 0.03 0.03
10.0: 0.09 0.01 0.00 0.00 0.00 0.00 0.05 0.04
10.2: 0.12 0.01 0.00 0.00 0.00 0.00 0.06 0.06
10.4: 0.07 0.01 0.00 0.00 0.00 0.00 0.04 0.04
10.6: 0.07 0.01 0.00 0.00 0.00 0.00 0.03 0.03
10.8: 0.10 0.01 0.00 0.00 0.00 0.00 0.05 0.05
11.0: 0.13 0.01 0.00 0.00 0.00 0.01 0.06 0.06
11.2: 0.20 0.03 0.00 0.00 0.00 0.02 0.10 0.10
11.4: 0.18 0.02 0.00 0.00 0.00 0.02 0.09 0.09
11.6: 0.21 0.03 0.00 0.00 0.00 0.02 0.11 0.11
11.8: 0.21 0.03 0.00 0.00 0.00 0.03 0.10 0.11
12.0: 0.23 0.03 0.00 0.00 0.00 0.04 0.12 0.12
12.2: 0.27 0.04 0.00 0.00 0.00 0.05 0.13 0.13
12.4: 0.23 0.03 0.00 0.00 0.00 0.04 0.11 0.12
12.6: 0.21 0.03 0.00 0.00 0.00 0.02 0.10 0.10
12.8: 0.24 0.03 0.00 0.00 0.00 0.02 0.12 0.12
13.0: 0.24 0.03 0.00 0.00 0.00 0.02 0.12 0.12
13.2: 0.21 0.03 0.00 0.00 0.00 0.01 0.10 0.11
13.4: 0.24 0.03 0.00 0.00 0.00 0.02 0.12 0.12
13.6: 0.22 0.03 0.00 0.00 0.00 0.02 0.11 0.11
13.8: 0.24 0.03 0.00 0.00 0.00 0.02 0.12 0.12

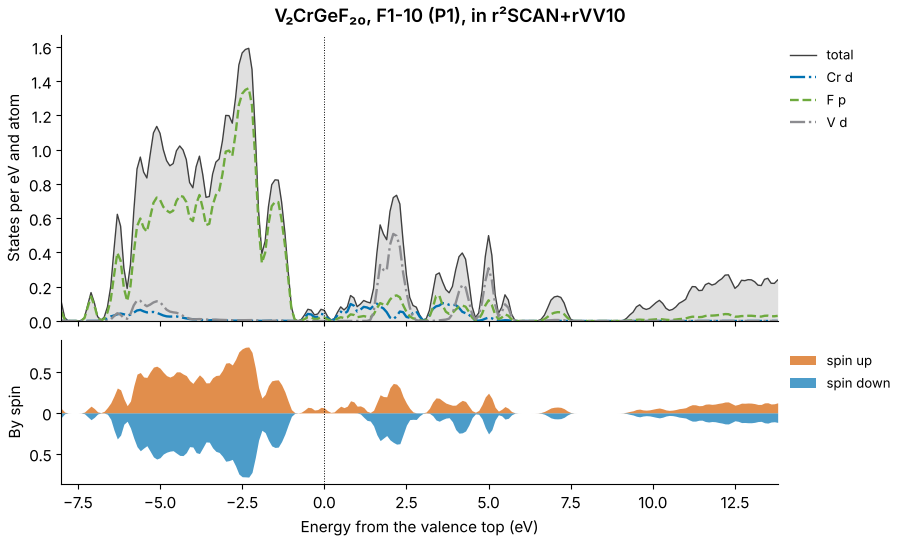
Density of states of F1-10, smeared by 0.1 eV. The gap on the k-mesh is 0.48 eV. The valence top has most weight on Cr d, and the conduction bottom on Cr d. No bands along a path were calculated for this cell of 48 atoms.

F1-16, an ordered state, has 48 atoms in the cell that was calculated.
Its relaxation, from the learned potential's structure, with the volume in Å³/atom, the pressure in GPa, the largest force in eV/Å and the energy in meV/atom above the last step's:
14.103 +1.14 0.776 +3.53
13.823 +1.46 0.795 +3.17
13.645 +0.03 0.165 +1.54
13.628 -0.25 0.217 +1.53
13.714 -0.13 0.091 +1.17
13.729 -0.24 0.141 +1.24
13.642 +0.01 0.058 +0.84
13.627 -0.10 0.250 +0.89
13.651 -0.03 0.072 +0.54
13.684 -0.23 0.336 +0.59
13.653 -0.11 0.080 +0.31
13.584 -0.10 0.263 +0.25
13.597 -0.07 0.058 +0.09
13.483 +0.03 0.108 +0.11
13.551 -0.03 0.032 0.00
Relaxed:
P1; a 5.392, b 9.218, c 14.020, α 73.4, β 79.6, γ 79.4
V 0.689 0.703 0.257
V 0.752 0.014 0.913
V 0.321 0.280 0.253
V 0.884 0.367 0.060
Cr 0.343 0.746 0.896
Cr 0.494 0.862 0.561
Ge 0.089 0.792 0.408
Ge 0.194 0.383 0.627
F 0.695 0.004 0.040
F 0.156 0.350 0.979
F 0.684 0.349 0.984
F 0.031 0.852 0.955
F 0.538 0.852 0.954
F 0.833 0.565 0.030
F 0.277 0.905 0.451
F 0.561 0.687 0.538
F 0.230 0.830 0.646
F 0.793 0.905 0.454
F 0.901 0.675 0.369
F 0.689 0.828 0.649
F 0.326 0.627 0.014
F 0.489 0.720 0.173
F 0.338 0.911 0.804
F 0.728 0.507 0.302
F 0.163 0.657 0.848
F 0.960 0.719 0.175
F 0.621 0.655 0.848
F 0.102 0.920 0.291
F 0.582 0.393 0.159
F 0.823 0.960 0.801
F 0.496 0.146 0.880
F 0.079 0.396 0.156
F 0.911 0.180 0.131
F 0.965 0.142 0.882
F 0.854 0.110 0.616
F 0.907 0.188 0.514
F 0.076 0.662 0.527
F 0.447 0.054 0.533
F 0.628 0.887 0.268
F 0.388 0.678 0.367
F 0.291 0.490 0.690
F 0.390 0.165 0.171
F 0.871 0.409 0.635
F 0.547 0.188 0.328
F 0.276 0.197 0.691
F 0.253 0.447 0.291
F 0.347 0.394 0.509
F 0.072 0.198 0.328
V has 6 F at 1.69–2.04 Å; Cr has 6 F at 1.69–2.01 Å; Ge has 4 or 6 F at 1.70–1.86 Å.
By those neighbours, the V polyhedra share corners with one another and form isolated groups and chains; no two Cr share an anion; no two Ge share an anion. All the bonds between cations and anions together form isolated groups and chains.

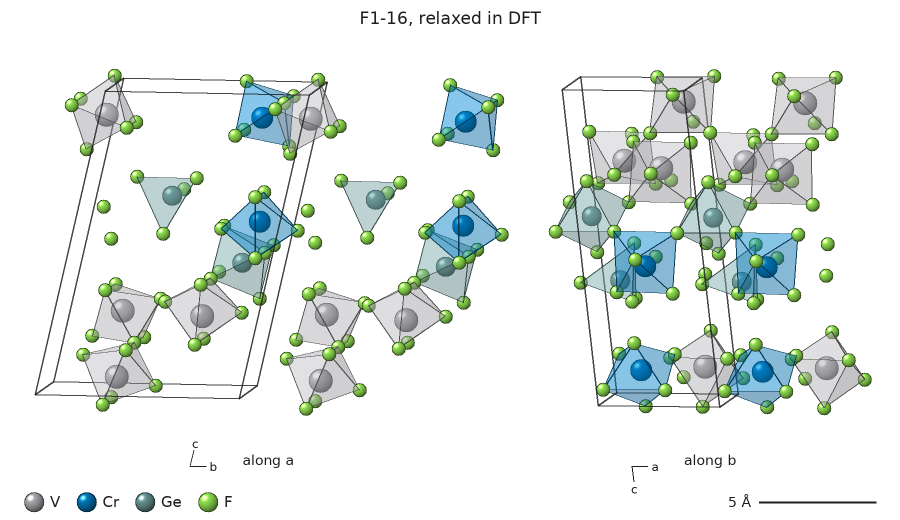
F1-16, relaxed in DFT, seen along a (left) and along b (right), with its conventional cell outlined. Polyhedra are drawn round V, Cr and Ge.

Volume 13.55 Å³/atom. Energy +33.0 meV/atom above DFT's lowest, where the learned potential had +3.0 above its own lowest of these.
On the final k-mesh, 5×3×2, the largest force is 0.031 eV/Å.
The gap is 0.69 eV, and direct.
The valence top lies at k = (0.400, 0.333, 0.000) in the calculated cell's axes in the up spin, and is 65% Cr d and 34% F p. Its inverse masses along x, y and z are 0.22, 0.00 and -0.01 per electron mass.
The conduction bottom lies at k = (0.400, 0.333, 0.000) in the calculated cell's axes in the up spin, and is 71% Cr d and 28% F p. Its inverse masses along x, y and z are 0.07, 0.01 and 0.00 per electron mass.
The net moment's size is 2.00 μB for the 48 atoms, with F -0.06 to 0.04 and Cr 0.98 in the atoms' spheres.
The relaxation and the bands in r²SCAN+rVV10 took 28147 s on 16 CPU cores (Intel(R) Xeon(R) Processor).
The density of states per eV and atom, smeared by 0.1 eV, against the energy in eV from the valence top. An orbital's share counts only what lies in the atoms' spheres. Energies with no states are left out. Columns: total, F p, V d, Cr d, Ge s, up, down.
-8.0: 0.08 0.04 0.00 0.00 0.02 0.04 0.04
-7.2: 0.03 0.03 0.00 0.00 0.00 0.02 0.02
-7.0: 0.25 0.18 0.00 0.00 0.03 0.12 0.12
-6.8: 0.13 0.07 0.00 0.00 0.04 0.07 0.07
-6.6: 0.01 0.00 0.00 0.00 0.00 0.01 0.00
-6.4: 0.10 0.06 0.00 0.02 0.00 0.08 0.02
-6.2: 0.38 0.23 0.01 0.05 0.00 0.21 0.17
-6.0: 0.42 0.26 0.03 0.05 0.00 0.18 0.24
-5.8: 0.55 0.34 0.09 0.03 0.00 0.27 0.29
-5.6: 0.56 0.35 0.07 0.04 0.00 0.32 0.24
-5.4: 0.91 0.56 0.09 0.08 0.00 0.47 0.44
-5.2: 0.88 0.55 0.10 0.05 0.00 0.43 0.45
-5.0: 0.93 0.59 0.10 0.04 0.00 0.48 0.45
-4.8: 1.13 0.76 0.10 0.03 0.00 0.56 0.57
-4.6: 1.04 0.70 0.08 0.03 0.00 0.52 0.52
-4.4: 0.97 0.67 0.07 0.02 0.00 0.48 0.49
-4.2: 0.95 0.69 0.03 0.02 0.00 0.44 0.50
-4.0: 0.98 0.73 0.01 0.01 0.00 0.46 0.52
-3.8: 0.98 0.74 0.01 0.01 0.00 0.48 0.50
-3.6: 0.81 0.62 0.01 0.01 0.00 0.40 0.40
-3.4: 0.76 0.59 0.01 0.01 0.00 0.39 0.38
-3.2: 0.72 0.57 0.01 0.01 0.00 0.35 0.37
-3.0: 0.74 0.60 0.01 0.00 0.00 0.36 0.37
-2.8: 1.03 0.85 0.00 0.00 0.00 0.53 0.50
-2.6: 1.49 1.25 0.00 0.00 0.00 0.75 0.74
-2.4: 1.72 1.44 0.01 0.00 0.00 0.86 0.86
-2.2: 1.73 1.46 0.00 0.00 0.00 0.88 0.85
-2.0: 1.29 1.10 0.00 0.00 0.00 0.63 0.66
-1.8: 1.33 1.14 0.00 0.00 0.00 0.66 0.67
-1.6: 0.69 0.59 0.00 0.00 0.00 0.33 0.36
-1.4: 0.43 0.36 0.00 0.00 0.00 0.21 0.22
-1.2: 0.43 0.37 0.00 0.00 0.00 0.22 0.22
-1.0: 0.20 0.18 0.00 0.00 0.00 0.10 0.10
-0.4: 0.04 0.01 0.00 0.03 0.00 0.04 0.00
-0.2: 0.09 0.03 0.00 0.06 0.00 0.09 0.00
0.0: 0.07 0.02 0.00 0.04 0.00 0.07 0.00
0.2: 0.01 0.00 0.00 0.00 0.00 0.01 0.00
0.6: 0.05 0.01 0.00 0.03 0.00 0.05 0.00
0.8: 0.11 0.03 0.00 0.07 0.00 0.11 0.00
1.0: 0.11 0.03 0.00 0.07 0.00 0.11 0.00
1.2: 0.13 0.04 0.00 0.09 0.00 0.13 0.00
1.4: 0.07 0.01 0.00 0.05 0.00 0.01 0.05
1.6: 0.16 0.03 0.03 0.09 0.00 0.02 0.15
1.8: 0.42 0.08 0.19 0.12 0.00 0.13 0.30
2.0: 0.46 0.09 0.29 0.05 0.00 0.20 0.26
2.2: 0.72 0.14 0.52 0.00 0.00 0.36 0.36
2.4: 0.82 0.17 0.55 0.03 0.00 0.39 0.43
2.6: 0.38 0.08 0.21 0.06 0.00 0.15 0.23
2.8: 0.09 0.01 0.01 0.06 0.00 0.00 0.09
3.0: 0.01 0.00 0.00 0.01 0.00 0.00 0.01
3.4: 0.16 0.09 0.00 0.05 0.00 0.12 0.05
3.6: 0.30 0.14 0.01 0.12 0.00 0.22 0.08
3.8: 0.22 0.06 0.01 0.13 0.00 0.15 0.07
4.0: 0.15 0.03 0.02 0.08 0.00 0.04 0.11
4.2: 0.27 0.06 0.12 0.06 0.00 0.08 0.18
4.4: 0.32 0.07 0.16 0.06 0.00 0.11 0.21
4.6: 0.10 0.02 0.06 0.01 0.00 0.04 0.06
4.8: 0.09 0.02 0.06 0.00 0.00 0.06 0.03
5.0: 0.33 0.08 0.20 0.02 0.00 0.16 0.17
5.2: 0.21 0.05 0.14 0.01 0.00 0.10 0.11
5.4: 0.31 0.08 0.20 0.00 0.00 0.16 0.15
5.6: 0.23 0.06 0.15 0.00 0.00 0.11 0.12
5.8: 0.01 0.00 0.01 0.00 0.00 0.00 0.00
6.0: 0.03 0.01 0.00 0.00 0.01 0.02 0.01
6.2: 0.08 0.03 0.00 0.00 0.02 0.04 0.04
6.4: 0.06 0.02 0.00 0.00 0.02 0.03 0.03
6.6: 0.03 0.01 0.00 0.00 0.01 0.02 0.02
7.0: 0.03 0.01 0.00 0.00 0.01 0.02 0.02
7.2: 0.09 0.03 0.00 0.00 0.04 0.04 0.05
7.4: 0.08 0.03 0.00 0.00 0.03 0.04 0.04
7.6: 0.01 0.00 0.00 0.00 0.00 0.00 0.01
9.0: 0.01 0.00 0.00 0.00 0.00 0.00 0.00
9.2: 0.03 0.00 0.00 0.00 0.00 0.01 0.01
9.4: 0.06 0.00 0.00 0.00 0.00 0.03 0.03
9.6: 0.05 0.01 0.00 0.00 0.00 0.03 0.03
9.8: 0.10 0.01 0.00 0.00 0.00 0.05 0.05
10.0: 0.09 0.01 0.00 0.00 0.00 0.05 0.05
10.2: 0.14 0.02 0.00 0.00 0.00 0.07 0.07
10.4: 0.12 0.02 0.00 0.00 0.00 0.06 0.06
10.6: 0.13 0.02 0.00 0.00 0.00 0.06 0.06
10.8: 0.16 0.02 0.00 0.00 0.00 0.08 0.08
11.0: 0.15 0.02 0.00 0.00 0.00 0.08 0.07
11.2: 0.20 0.03 0.00 0.00 0.00 0.10 0.10
11.4: 0.18 0.02 0.00 0.00 0.00 0.09 0.09
11.6: 0.16 0.02 0.00 0.00 0.00 0.08 0.08
11.8: 0.16 0.02 0.00 0.00 0.00 0.08 0.08
12.0: 0.21 0.03 0.00 0.00 0.00 0.10 0.10
12.2: 0.22 0.03 0.00 0.00 0.00 0.11 0.11
12.4: 0.24 0.03 0.00 0.00 0.00 0.12 0.12
12.6: 0.21 0.03 0.00 0.00 0.00 0.11 0.11
12.8: 0.23 0.03 0.00 0.00 0.00 0.12 0.11
13.0: 0.25 0.03 0.00 0.00 0.00 0.13 0.13
13.2: 0.23 0.03 0.00 0.00 0.00 0.11 0.11
13.4: 0.21 0.03 0.00 0.00 0.00 0.11 0.10
13.6: 0.25 0.03 0.00 0.00 0.00 0.12 0.13

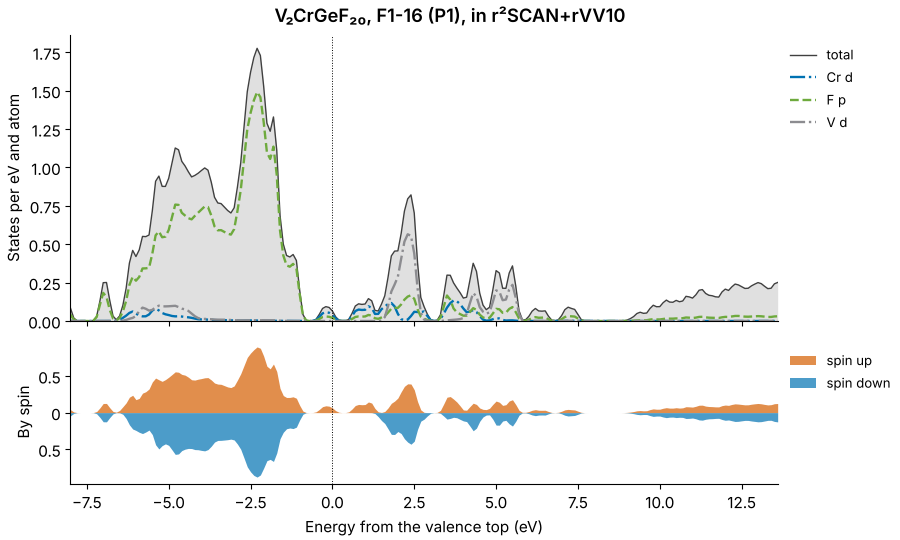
Density of states of F1-16, smeared by 0.1 eV. The gap on the k-mesh is 0.69 eV. The valence top has most weight on Cr d, and the conduction bottom on Cr d. No bands along a path were calculated for this cell of 48 atoms.

F1-30, an ordering of polymorph F1, has 48 atoms in the cell that was calculated.
Relaxed:
P1; a 5.367, b 9.208, c 13.878, α 105.3, β 97.1, γ 100.9
V 0.606 0.601 0.105
V 0.373 0.239 0.748
V 0.089 0.299 0.282
V 0.015 0.871 0.424
Cr 0.506 0.717 0.545
Cr 0.464 0.071 0.123
Ge 0.070 0.752 0.804
Ge 0.993 0.402 0.939
F 0.458 0.149 0.026
F 0.787 0.437 0.037
F 0.278 0.438 0.041
F 0.188 0.929 0.075
F 0.660 0.950 0.084
F 0.057 0.598 0.948
F 0.288 0.859 0.527
F 0.938 0.671 0.398
F 0.224 0.873 0.342
F 0.798 0.865 0.528
F 0.709 0.600 0.562
F 0.751 0.876 0.344
F 0.578 0.629 0.987
F 0.347 0.831 0.891
F 0.897 0.724 0.156
F 0.036 0.563 0.740
F 0.610 0.498 0.192
F 0.805 0.782 0.854
F 0.421 0.719 0.157
F 0.574 0.833 0.666
F 0.216 0.378 0.846
F 0.488 0.062 0.244
F 0.775 0.237 0.181
F 0.717 0.370 0.836
F 0.933 0.208 0.930
F 0.251 0.219 0.169
F 0.624 0.145 0.458
F 0.700 0.286 0.535
F 0.447 0.659 0.416
F 0.107 0.066 0.488
F 0.092 0.848 0.715
F 0.245 0.589 0.558
F 0.130 0.464 0.243
F 0.390 0.145 0.840
F 0.382 0.346 0.361
F 0.069 0.148 0.686
F 0.013 0.107 0.283
F 0.415 0.393 0.699
F 0.921 0.363 0.375
F 0.535 0.133 0.671
V has 6 F at 1.69–2.04 Å; Cr has 6 F at 1.68–1.97 Å; Ge has 4 or 6 F at 1.69–1.86 Å.
By those neighbours, no two V share an anion; no two Cr share an anion; no two Ge share an anion. All the bonds between cations and anions together form isolated groups and chains.
Volume 13.31 Å³/atom. Energy +34.3 meV/atom above DFT's lowest, where the learned potential had +4.6 above its own lowest of these.
On the final k-mesh, 5×3×2, the largest force is 0.039 eV/Å.
The gap is 0.68 eV, and direct.
The valence top lies at k = (-0.400, 0.333, 0.000) in the calculated cell's axes in the up spin, and is 64% Cr d and 35% F p. Its inverse masses along x, y and z are 0.24, 0.00 and 0.00 per electron mass.
The conduction bottom lies at k = (-0.400, 0.333, 0.000) in the calculated cell's axes in the up spin, and is 72% Cr d and 27% F p. Its inverse masses along x, y and z are 0.08, 0.01 and 0.01 per electron mass.
The net moment's size is 2.00 μB for the 48 atoms, with F -0.06 to 0.04 and Cr 0.97 in the atoms' spheres.
The relaxation and the bands in r²SCAN+rVV10 took 36656 s on 16 CPU cores (AMD EPYC), not counting earlier runs of it.

F1-69, an ordering of polymorph F1, has 48 atoms in the cell that was calculated.
Relaxed:
P1; a 5.405, b 9.134, c 14.586, α 99.4, β 99.0, γ 106.7
V 0.038 0.657 0.722
V 0.094 0.294 0.272
V 0.000 0.830 0.427
V 0.025 0.455 0.969
Cr 0.681 0.650 0.122
Cr 0.430 0.103 0.109
Ge 0.510 0.728 0.573
Ge 0.300 0.206 0.712
F 0.453 0.219 0.029
F 0.862 0.503 0.073
F 0.342 0.490 0.065
F 0.130 0.972 0.051
F 0.597 0.988 0.061
F 0.141 0.657 0.982
F 0.303 0.845 0.530
F 0.904 0.636 0.432
F 0.200 0.820 0.349
F 0.791 0.846 0.529
F 0.719 0.612 0.617
F 0.730 0.822 0.347
F 0.664 0.685 0.011
F 0.322 0.689 0.802
F 0.982 0.787 0.170
F 0.928 0.456 0.701
F 0.675 0.550 0.210
F 0.856 0.690 0.803
F 0.512 0.768 0.163
F 0.619 0.858 0.682
F 0.191 0.419 0.882
F 0.436 0.048 0.214
F 0.771 0.257 0.176
F 0.734 0.425 0.892
F 0.946 0.269 0.991
F 0.249 0.243 0.164
F 0.619 0.096 0.426
F 0.689 0.232 0.498
F 0.398 0.596 0.465
F 0.113 0.030 0.469
F 0.115 0.841 0.697
F 0.224 0.612 0.617
F 0.171 0.478 0.246
F 0.312 0.153 0.818
F 0.389 0.321 0.345
F 0.984 0.141 0.649
F 0.974 0.092 0.260
F 0.412 0.404 0.725
F 0.933 0.336 0.359
F 0.497 0.133 0.652
V has 6 F at 1.69–2.02 Å; Cr has 6 F at 1.69–1.98 Å; Ge has 4 or 6 F at 1.69–1.87 Å.
By those neighbours, no two V share an anion; no two Cr share an anion; no two Ge share an anion. All the bonds between cations and anions together form isolated groups and chains.
Volume 13.84 Å³/atom. Energy +39.7 meV/atom above DFT's lowest, where the learned potential had +8.3 above its own lowest of these.
On the final k-mesh, 5×3×2, the largest force is 0.022 eV/Å.
The gap is 0.69 eV, and direct to within rounding.
The valence top lies at k = (0.400, 0.333, 0.000) in the calculated cell's axes in the up spin, and is 65% Cr d and 35% F p. Its inverse masses along x, y and z are 0.24, 0.01 and 0.00 per electron mass.
The conduction bottom lies at k = (0.400, 0.333, 0.500) in the calculated cell's axes in the up spin, and is 72% Cr d and 27% F p. Its inverse masses along x, y and z are 0.05, 0.02 and 0.00 per electron mass.
The net moment's size is 2.00 μB for the 48 atoms, with Cr 0.97 and F -0.06 to 0.04 in the atoms' spheres.
The relaxation and the bands in r²SCAN+rVV10 took 2520 s on 60 CPU cores (AMD EPYC), not counting earlier runs of it.

F1-SQS, a special quasirandom structure of polymorph F1, has 48 atoms in the cell that was calculated.
Relaxed:
P1; a 5.289, b 9.158, c 15.275, α 73.1, β 89.4, γ 73.6
V 0.633 0.376 0.889
V 0.966 0.828 0.470
V 0.557 0.536 0.239
V 0.610 0.525 0.546
Cr 0.842 0.950 0.745
Cr 0.036 0.589 0.068
Ge 0.281 0.036 0.203
Ge 0.276 0.098 0.872
F 0.320 0.953 0.975
F 0.769 0.685 0.990
F 0.247 0.662 0.995
F 0.005 0.232 0.918
F 0.530 0.175 0.914
F 0.113 0.410 0.045
F 0.808 0.657 0.467
F 0.548 0.671 0.601
F 0.894 0.407 0.610
F 0.304 0.675 0.463
F 0.126 0.963 0.474
F 0.399 0.430 0.605
F 0.650 0.332 0.006
F 0.475 0.079 0.116
F 0.686 0.353 0.781
F 0.186 0.191 0.248
F 0.741 0.540 0.867
F 0.008 0.006 0.163
F 0.305 0.474 0.867
F 0.949 0.866 0.352
F 0.326 0.481 0.161
F 0.230 0.248 0.769
F 0.541 0.964 0.825
F 0.814 0.486 0.152
F 0.962 0.726 0.126
F 0.022 0.022 0.831
F 0.218 0.287 0.486
F 0.205 0.267 0.398
F 0.022 0.724 0.586
F 0.650 0.431 0.462
F 0.452 0.876 0.290
F 0.657 0.946 0.475
F 0.970 0.771 0.825
F 0.457 0.723 0.157
F 0.106 0.939 0.680
F 0.301 0.580 0.305
F 0.698 0.147 0.698
F 0.652 0.332 0.290
F 0.669 0.889 0.678
F 0.790 0.576 0.296
V has 6 F at 1.70–2.01 Å; Cr has 6 F at 1.68–2.00 Å; Ge has 4 or 6 F at 1.69–1.88 Å.
By those neighbours, the V polyhedra share corners with one another and form isolated groups and chains; no two Cr share an anion; no two Ge share an anion. All the bonds between cations and anions together form isolated groups and chains.
Volume 14.10 Å³/atom. Energy +44.1 meV/atom above DFT's lowest, where the learned potential had +11.2 above its own lowest of these.
On the final k-mesh, 5×3×2, the largest force is 0.015 eV/Å.
The gap is 0.48 eV, and direct to within 0.005 eV.
The valence top lies at k = (0.400, 0.000, 0.000) in the calculated cell's axes in the up spin, and is 64% Cr d and 35% F p. Its inverse masses along x, y and z are 0.25, 0.00 and 0.00 per electron mass.
The conduction bottom lies at k = (-0.400, 0.333, 0.000) in the calculated cell's axes in the up spin, and is 72% Cr d and 28% F p. Its inverse masses along x, y and z are 0.03, 0.01 and 0.00 per electron mass.
The net moment's size is 2.00 μB for the 48 atoms, with F -0.06 to 0.05 and Cr 0.97 in the atoms' spheres.
The relaxation and the bands in r²SCAN+rVV10 took 15492 s on 16 CPU cores (AMD EPYC).

F2-1, one ordering of polymorph F2, has 48 atoms in the cell that was calculated.
Its relaxation, from the learned potential's structure, with the volume in Å³/atom, the pressure in GPa, the largest force in eV/Å and the energy in meV/atom above the last step's:
14.068 +1.18 0.640 +1.89
13.789 +1.46 0.646 +1.55
13.678 -0.05 0.161 +0.40
13.747 -0.53 0.282 +1.00
13.777 -0.03 0.082 +0.32
13.770 +0.04 0.070 +0.19
13.714 0.00 0.040 0.00
Relaxed:
P1; a 5.386, b 10.589, c 12.673, α 69.2, β 77.9, γ 90.0
V 0.153 0.957 0.701
V 0.944 0.591 0.113
V 0.471 0.036 0.060
V 0.861 0.936 0.281
Cr 0.102 0.442 0.795
Cr 0.292 0.402 0.417
Ge 0.725 0.182 0.555
Ge 0.528 0.525 0.944
F 0.749 0.122 0.973
F 0.227 0.489 0.059
F 0.716 0.488 0.059
F 0.276 0.122 0.974
F 0.494 0.901 0.012
F 0.535 0.693 0.930
F 0.708 0.328 0.588
F 0.360 0.393 0.284
F 0.531 0.519 0.396
F 0.912 0.108 0.667
F 0.741 0.038 0.522
F 0.075 0.519 0.395
F 0.015 0.695 0.969
F 0.225 0.009 0.553
F 0.157 0.667 0.156
F 0.904 0.845 0.727
F 0.888 0.441 0.230
F 0.376 0.845 0.726
F 0.685 0.665 0.157
F 0.426 0.108 0.667
F 0.826 0.558 0.831
F 0.165 0.923 0.169
F 0.670 0.923 0.168
F 0.165 0.575 0.667
F 0.518 0.355 0.963
F 0.424 0.120 0.155
F 0.701 0.578 0.585
F 0.705 0.713 0.582
F 0.023 0.257 0.444
F 0.219 0.347 0.564
F 0.089 0.980 0.832
F 0.536 0.258 0.444
F 0.904 0.106 0.194
F 0.340 0.558 0.831
F 0.052 0.945 0.369
F 0.030 0.361 0.940
F 0.841 0.762 0.322
F 0.887 0.351 0.765
F 0.579 0.945 0.368
F 0.346 0.351 0.765
V has 6 F at 1.69–2.03 Å; Cr has 6 F at 1.68–2.01 Å; Ge has 6 F at 1.72–1.87 Å.
By those neighbours, the V polyhedra share corners with one another and form isolated groups and chains; no two Cr share an anion; no two Ge share an anion. All the bonds between cations and anions together form isolated groups and chains.

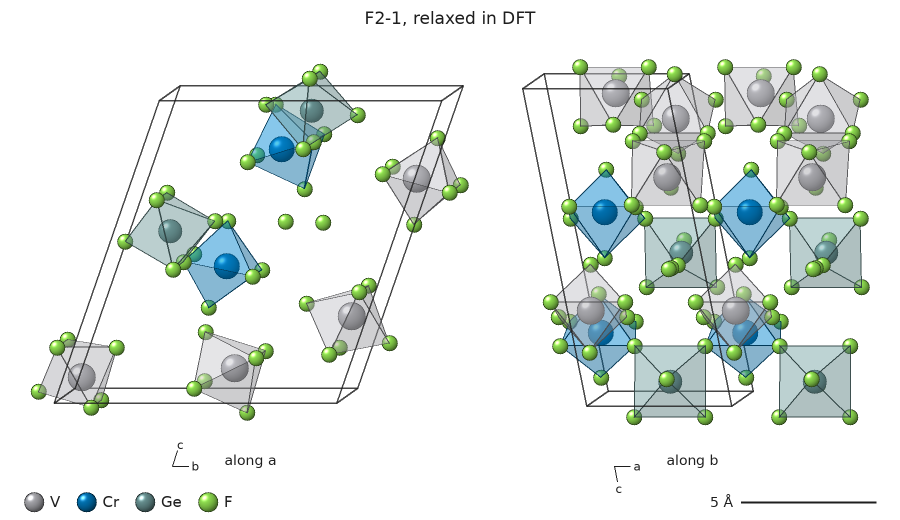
F2-1, relaxed in DFT, seen along a (left) and along b (right), with its conventional cell outlined. Polyhedra are drawn round V, Cr and Ge.

Volume 13.71 Å³/atom. Energy +29.3 meV/atom above DFT's lowest, where the learned potential had +1.8 above its own lowest of these.
On the final k-mesh, 5×3×2, the largest force is 0.036 eV/Å.
The gap is 0.78 eV, and direct to within rounding.
The valence top lies at k = (0.400, 0.333, 0.000) in the calculated cell's axes in the up spin, and is 65% Cr d and 35% F p. Its inverse masses along x, y and z are 0.19, 0.01 and 0.00 per electron mass.
The conduction bottom lies at k = (0.400, 0.000, 0.000) in the calculated cell's axes in the up spin, and is 72% Cr d and 28% F p. Its inverse masses along x, y and z are 0.09, 0.01 and 0.01 per electron mass.
The net moment's size is 2.00 μB for the 48 atoms, with F -0.06 to 0.04 and Cr 0.98 in the atoms' spheres.
The relaxation and the bands in r²SCAN+rVV10 took 21284 s on 16 CPU cores (Intel(R) Xeon(R) Processor @ 2.80GHz).
The density of states per eV and atom, smeared by 0.1 eV, against the energy in eV from the valence top. An orbital's share counts only what lies in the atoms' spheres. Energies with no states are left out. Columns: total, F p, V d, Cr d, Ge s, Ge p, up, down.
-8.0: 0.12 0.06 0.00 0.00 0.03 0.00 0.06 0.06
-7.8: 0.27 0.14 0.00 0.00 0.08 0.00 0.13 0.14
-7.6: 0.02 0.01 0.00 0.00 0.01 0.00 0.01 0.01
-7.0: 0.01 0.01 0.00 0.00 0.00 0.00 0.00 0.00
-6.8: 0.15 0.13 0.00 0.00 0.00 0.00 0.08 0.08
-6.6: 0.05 0.04 0.00 0.00 0.00 0.00 0.02 0.02
-6.4: 0.03 0.02 0.00 0.01 0.00 0.00 0.03 0.00
-6.2: 0.23 0.14 0.01 0.04 0.00 0.01 0.16 0.07
-6.0: 0.64 0.40 0.03 0.07 0.00 0.04 0.30 0.34
-5.8: 0.35 0.23 0.02 0.03 0.00 0.02 0.14 0.22
-5.6: 0.25 0.15 0.04 0.01 0.00 0.00 0.14 0.11
-5.4: 0.87 0.53 0.13 0.06 0.00 0.00 0.47 0.39
-5.2: 0.89 0.55 0.08 0.09 0.00 0.00 0.45 0.43
-5.0: 0.95 0.59 0.10 0.06 0.00 0.01 0.50 0.46
-4.8: 1.07 0.68 0.12 0.03 0.00 0.01 0.54 0.53
-4.6: 1.02 0.69 0.09 0.02 0.00 0.01 0.50 0.52
-4.4: 1.07 0.75 0.06 0.02 0.00 0.01 0.51 0.55
-4.2: 1.05 0.74 0.05 0.02 0.00 0.02 0.49 0.55
-4.0: 1.01 0.74 0.04 0.01 0.00 0.01 0.48 0.54
-3.8: 0.96 0.72 0.02 0.01 0.00 0.01 0.47 0.49
-3.6: 0.66 0.50 0.01 0.01 0.00 0.01 0.33 0.33
-3.4: 0.75 0.58 0.01 0.00 0.00 0.01 0.37 0.38
-3.2: 0.72 0.56 0.01 0.00 0.00 0.00 0.37 0.35
-3.0: 0.99 0.79 0.01 0.00 0.00 0.00 0.49 0.50
-2.8: 1.10 0.90 0.01 0.00 0.00 0.00 0.54 0.56
-2.6: 1.15 0.95 0.00 0.00 0.00 0.00 0.60 0.55
-2.4: 1.35 1.13 0.00 0.00 0.00 0.00 0.67 0.67
-2.2: 1.66 1.41 0.00 0.00 0.00 0.00 0.83 0.83
-2.0: 1.57 1.34 0.01 0.00 0.00 0.00 0.81 0.75
-1.8: 0.96 0.82 0.00 0.00 0.00 0.00 0.45 0.51
-1.6: 0.40 0.35 0.00 0.00 0.00 0.00 0.19 0.21
-1.4: 0.86 0.73 0.00 0.00 0.00 0.00 0.43 0.43
-1.2: 0.88 0.74 0.00 0.00 0.00 0.00 0.44 0.44
-1.0: 0.55 0.47 0.00 0.00 0.00 0.00 0.27 0.28
-0.8: 0.18 0.16 0.00 0.00 0.00 0.00 0.09 0.09
-0.4: 0.01 0.00 0.00 0.00 0.00 0.00 0.01 0.00
-0.2: 0.10 0.03 0.00 0.06 0.00 0.00 0.10 0.00
0.0: 0.09 0.03 0.00 0.06 0.00 0.00 0.09 0.00
0.2: 0.01 0.00 0.00 0.00 0.00 0.00 0.01 0.00
0.6: 0.01 0.00 0.00 0.01 0.00 0.00 0.01 0.00
0.8: 0.12 0.03 0.00 0.08 0.00 0.00 0.12 0.00
1.0: 0.11 0.03 0.00 0.07 0.00 0.00 0.11 0.00
1.2: 0.12 0.03 0.00 0.08 0.00 0.00 0.12 0.00
1.4: 0.06 0.02 0.00 0.04 0.00 0.00 0.05 0.01
1.6: 0.13 0.03 0.00 0.09 0.00 0.00 0.00 0.13
1.8: 0.26 0.05 0.08 0.12 0.00 0.00 0.05 0.21
2.0: 0.42 0.08 0.23 0.07 0.00 0.00 0.16 0.26
2.2: 0.39 0.08 0.27 0.01 0.00 0.00 0.19 0.20
2.4: 0.54 0.11 0.38 0.01 0.00 0.00 0.27 0.27
2.6: 0.78 0.15 0.49 0.08 0.00 0.00 0.34 0.44
2.8: 0.53 0.10 0.31 0.08 0.00 0.00 0.21 0.31
3.0: 0.07 0.01 0.05 0.00 0.00 0.00 0.03 0.04
3.4: 0.01 0.01 0.00 0.01 0.00 0.00 0.01 0.00
3.6: 0.27 0.13 0.00 0.10 0.00 0.00 0.22 0.06
3.8: 0.34 0.14 0.00 0.16 0.00 0.00 0.25 0.09
4.0: 0.16 0.04 0.00 0.10 0.00 0.00 0.04 0.12
4.2: 0.10 0.02 0.02 0.04 0.00 0.00 0.02 0.08
4.4: 0.34 0.08 0.13 0.09 0.00 0.00 0.10 0.24
4.6: 0.32 0.07 0.19 0.03 0.00 0.00 0.14 0.18
4.8: 0.12 0.03 0.08 0.00 0.00 0.00 0.06 0.06
5.0: 0.11 0.03 0.08 0.00 0.00 0.00 0.06 0.06
5.2: 0.32 0.08 0.21 0.00 0.00 0.00 0.16 0.16
5.4: 0.17 0.04 0.11 0.00 0.00 0.00 0.09 0.09
5.6: 0.12 0.03 0.08 0.00 0.00 0.00 0.06 0.06
5.8: 0.20 0.05 0.14 0.00 0.00 0.00 0.10 0.10
6.0: 0.10 0.03 0.07 0.00 0.00 0.00 0.05 0.05
7.0: 0.05 0.01 0.00 0.00 0.02 0.00 0.03 0.02
7.2: 0.15 0.05 0.00 0.00 0.06 0.00 0.07 0.07
7.4: 0.14 0.05 0.00 0.00 0.06 0.00 0.07 0.07
7.6: 0.08 0.03 0.00 0.00 0.03 0.00 0.04 0.04
9.2: 0.02 0.00 0.00 0.00 0.00 0.00 0.01 0.01
9.4: 0.05 0.00 0.00 0.00 0.00 0.00 0.03 0.02
9.6: 0.06 0.00 0.00 0.00 0.00 0.00 0.03 0.03
9.8: 0.04 0.00 0.00 0.00 0.00 0.00 0.02 0.02
10.0: 0.12 0.01 0.00 0.00 0.00 0.00 0.06 0.06
10.2: 0.11 0.01 0.00 0.00 0.00 0.00 0.05 0.05
10.4: 0.07 0.01 0.00 0.00 0.00 0.00 0.04 0.03
10.6: 0.10 0.01 0.00 0.00 0.00 0.00 0.05 0.05
10.8: 0.10 0.01 0.00 0.00 0.00 0.00 0.05 0.05
11.0: 0.10 0.01 0.00 0.00 0.00 0.00 0.05 0.05
11.2: 0.15 0.02 0.00 0.00 0.00 0.01 0.08 0.07
11.4: 0.18 0.02 0.00 0.00 0.00 0.01 0.09 0.09
11.6: 0.16 0.02 0.00 0.00 0.00 0.01 0.08 0.08
11.8: 0.17 0.02 0.00 0.00 0.00 0.02 0.09 0.09
12.0: 0.19 0.03 0.00 0.00 0.00 0.02 0.10 0.10
12.2: 0.27 0.04 0.00 0.00 0.00 0.04 0.14 0.13
12.4: 0.30 0.04 0.00 0.00 0.00 0.06 0.15 0.15
12.6: 0.25 0.04 0.00 0.00 0.00 0.04 0.12 0.13
12.8: 0.23 0.03 0.00 0.00 0.00 0.03 0.12 0.12
13.0: 0.24 0.03 0.00 0.00 0.00 0.02 0.12 0.12
13.2: 0.26 0.03 0.00 0.00 0.00 0.02 0.13 0.13
13.4: 0.21 0.03 0.00 0.00 0.00 0.02 0.10 0.11
13.6: 0.20 0.02 0.00 0.00 0.00 0.02 0.10 0.10
13.8: 0.23 0.03 0.00 0.00 0.00 0.02 0.12 0.12

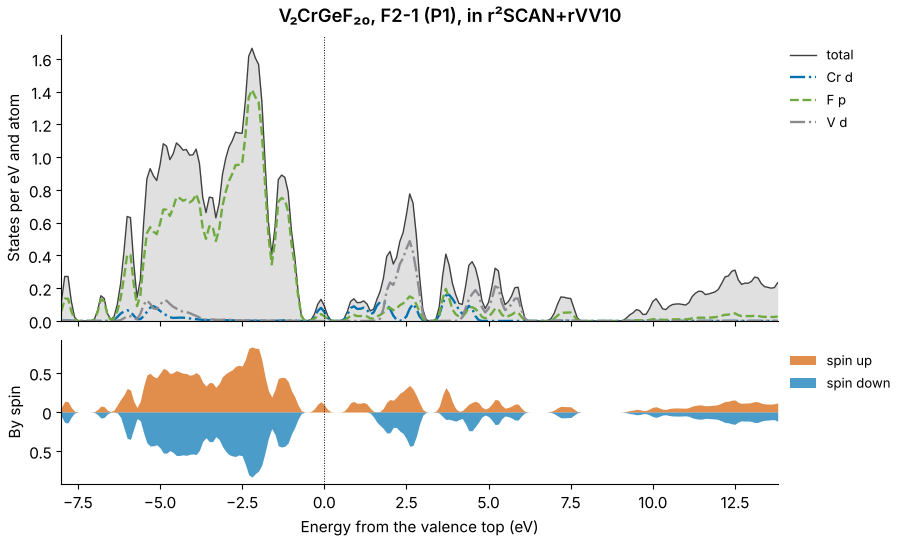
Density of states of F2-1, smeared by 0.1 eV. The gap on the k-mesh is 0.78 eV. The valence top has most weight on Cr d, and the conduction bottom on Cr d. No bands along a path were calculated for this cell of 48 atoms.

F2-16, an ordered state, has 48 atoms in the cell that was calculated.
Its relaxation, from the learned potential's structure, with the volume in Å³/atom, the pressure in GPa, the largest force in eV/Å and the energy in meV/atom above the last step's:
13.766 +1.21 0.677 +3.76
13.493 +1.49 0.687 +3.37
13.390 -0.03 0.214 +1.74
13.328 -0.58 0.297 +1.43
13.275 -0.08 0.110 +0.88
13.249 +0.23 0.151 +0.95
13.251 -0.04 0.068 +0.46
13.221 -0.07 0.145 +0.59
13.223 +0.01 0.065 +0.28
13.214 -0.02 0.102 +0.28
13.257 +0.02 0.061 +0.13
13.346 -0.17 0.073 +0.19
13.281 +0.02 0.057 +0.05
13.329 -0.08 0.046 +0.06
13.309 -0.06 0.021 0.00
Relaxed:
P1; a 5.400, b 11.185, c 11.714, α 68.7, β 76.7, γ 90.0
V 0.133 0.928 0.737
V 0.726 0.136 0.551
V 0.873 0.947 0.254
V 0.327 0.554 0.350
Cr 0.489 0.045 0.021
Cr 0.114 0.464 0.775
Ge 0.928 0.539 0.148
Ge 0.521 0.507 0.961
F 0.764 0.138 0.928
F 0.205 0.455 0.087
F 0.711 0.455 0.087
F 0.308 0.139 0.928
F 0.519 0.928 0.961
F 0.516 0.656 0.971
F 0.701 0.265 0.599
F 0.347 0.419 0.311
F 0.509 0.508 0.456
F 0.908 0.069 0.686
F 0.722 0.978 0.559
F 0.338 0.715 0.325
F 0.999 0.666 0.006
F 0.214 0.958 0.576
F 0.143 0.615 0.210
F 0.879 0.820 0.773
F 0.858 0.406 0.287
F 0.350 0.820 0.773
F 0.650 0.615 0.210
F 0.409 0.068 0.687
F 0.825 0.554 0.838
F 0.176 0.935 0.132
F 0.691 0.934 0.132
F 0.175 0.608 0.653
F 0.519 0.352 0.965
F 0.434 0.112 0.132
F 0.710 0.625 0.584
F 0.711 0.750 0.585
F 0.014 0.187 0.445
F 0.040 0.507 0.456
F 0.062 0.956 0.875
F 0.543 0.187 0.445
F 0.918 0.110 0.161
F 0.341 0.555 0.838
F 0.061 0.956 0.349
F 0.039 0.360 0.926
F 0.848 0.780 0.305
F 0.913 0.393 0.721
F 0.589 0.955 0.350
F 0.370 0.394 0.721
V has 6 F at 1.69–2.02 Å; Cr has 6 F at 1.68–2.01 Å; Ge has 6 F at 1.71–1.91 Å.
By those neighbours, the V polyhedra share corners with one another and form isolated groups and chains; no two Cr share an anion; the Ge polyhedra share corners with one another and form chains. All the bonds between cations and anions together form isolated groups and chains.

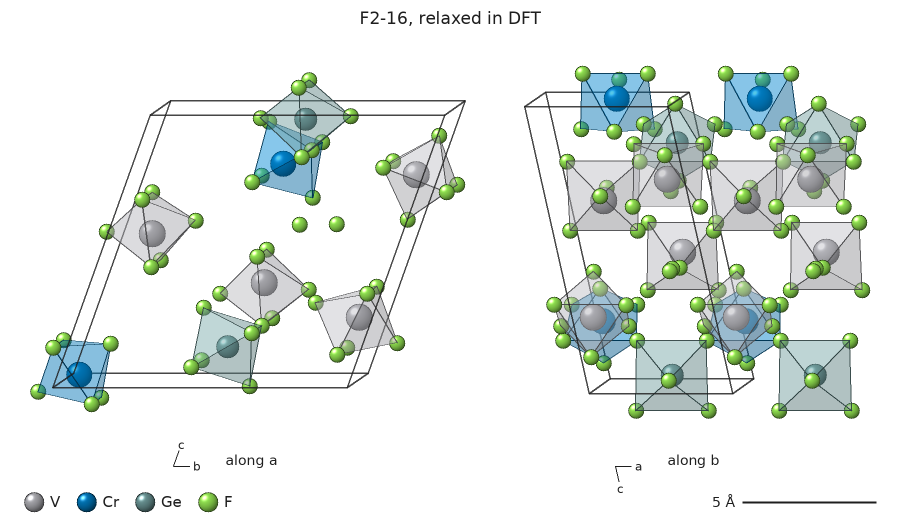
F2-16, relaxed in DFT, seen along a (left) and along b (right), with its conventional cell outlined. Polyhedra are drawn round V, Cr and Ge.

Volume 13.31 Å³/atom. Energy +29.7 meV/atom above DFT's lowest, where the learned potential had +5.6 above its own lowest of these.
On the final k-mesh, 5×3×2, the largest force is 0.020 eV/Å.
The gap is 0.41 eV, and direct.
The valence top lies at k = (0.400, 0.000, 0.500) in the calculated cell's axes in the up spin, and is 65% Cr d and 34% F p. Its inverse masses along x, y and z are 0.21, 0.01 and 0.00 per electron mass.
The conduction bottom lies at k = (0.400, 0.000, 0.500) in the calculated cell's axes in the up spin, and is 71% Cr d and 28% F p. Its inverse masses along x, y and z are 0.07, 0.00 and 0.00 per electron mass.
The net moment's size is 2.00 μB for the 48 atoms, with F -0.06 to 0.04 and Cr 0.97 to 0.99 in the atoms' spheres.
The relaxation and the bands in r²SCAN+rVV10 took 21228 s on 16 CPU cores (AMD EPYC).
The density of states per eV and atom, smeared by 0.1 eV, against the energy in eV from the valence top. An orbital's share counts only what lies in the atoms' spheres. Energies with no states are left out. Columns: total, F p, V d, Cr d, up, down.
-8.0: 0.07 0.04 0.00 0.00 0.04 0.04
-7.8: 0.09 0.05 0.00 0.00 0.05 0.05
-7.6: 0.01 0.00 0.00 0.00 0.00 0.00
-7.4: 0.06 0.05 0.00 0.00 0.03 0.03
-7.2: 0.14 0.12 0.00 0.00 0.07 0.07
-7.0: 0.01 0.01 0.00 0.00 0.00 0.00
-6.8: 0.05 0.03 0.00 0.00 0.03 0.02
-6.6: 0.26 0.16 0.01 0.02 0.15 0.11
-6.4: 0.27 0.17 0.01 0.03 0.13 0.15
-6.2: 0.14 0.09 0.01 0.02 0.08 0.06
-6.0: 0.33 0.20 0.03 0.04 0.18 0.15
-5.8: 0.78 0.48 0.10 0.06 0.39 0.38
-5.6: 0.91 0.56 0.10 0.07 0.46 0.45
-5.4: 0.79 0.49 0.08 0.04 0.42 0.36
-5.2: 0.98 0.62 0.10 0.05 0.48 0.50
-5.0: 1.10 0.74 0.08 0.04 0.57 0.54
-4.8: 0.97 0.66 0.08 0.03 0.47 0.50
-4.6: 1.03 0.71 0.07 0.03 0.50 0.54
-4.4: 1.05 0.73 0.07 0.02 0.51 0.54
-4.2: 0.90 0.65 0.04 0.01 0.46 0.44
-4.0: 0.72 0.54 0.01 0.01 0.33 0.39
-3.8: 1.01 0.77 0.01 0.01 0.49 0.53
-3.6: 0.76 0.59 0.01 0.00 0.38 0.38
-3.4: 0.95 0.74 0.01 0.01 0.48 0.47
-3.2: 1.06 0.86 0.01 0.00 0.52 0.54
-3.0: 0.96 0.79 0.01 0.00 0.48 0.48
-2.8: 1.03 0.86 0.00 0.00 0.52 0.51
-2.6: 1.55 1.30 0.01 0.00 0.79 0.76
-2.4: 1.46 1.24 0.00 0.00 0.73 0.73
-2.2: 1.15 0.98 0.00 0.00 0.57 0.58
-2.0: 1.04 0.89 0.00 0.00 0.52 0.52
-1.8: 1.27 1.08 0.01 0.00 0.63 0.63
-1.6: 0.94 0.80 0.00 0.00 0.46 0.47
-1.4: 0.40 0.35 0.00 0.00 0.19 0.21
-1.2: 0.27 0.24 0.00 0.00 0.13 0.14
-1.0: 0.02 0.01 0.00 0.00 0.01 0.01
-0.8: 0.01 0.00 0.00 0.00 0.01 0.00
-0.6: 0.07 0.02 0.00 0.04 0.07 0.00
-0.4: 0.03 0.01 0.00 0.02 0.03 0.00
-0.2: 0.03 0.01 0.00 0.02 0.03 0.00
0.0: 0.06 0.02 0.00 0.04 0.06 0.00
0.2: 0.01 0.00 0.00 0.01 0.01 0.00
0.4: 0.08 0.02 0.00 0.05 0.08 0.00
0.6: 0.03 0.01 0.00 0.02 0.03 0.00
0.8: 0.13 0.03 0.00 0.09 0.13 0.00
1.0: 0.07 0.02 0.00 0.05 0.07 0.01
1.2: 0.16 0.04 0.00 0.11 0.08 0.08
1.4: 0.21 0.04 0.08 0.07 0.08 0.13
1.6: 0.22 0.04 0.08 0.08 0.05 0.16
1.8: 0.32 0.06 0.18 0.05 0.12 0.20
2.0: 0.51 0.10 0.31 0.06 0.22 0.30
2.2: 0.67 0.13 0.43 0.06 0.30 0.36
2.4: 0.81 0.16 0.55 0.03 0.39 0.42
2.6: 0.23 0.05 0.15 0.01 0.11 0.13
2.8: 0.09 0.01 0.01 0.06 0.00 0.08
3.0: 0.02 0.01 0.00 0.01 0.01 0.01
3.2: 0.20 0.10 0.00 0.07 0.15 0.05
3.4: 0.23 0.12 0.00 0.07 0.13 0.09
3.6: 0.12 0.03 0.00 0.07 0.06 0.06
3.8: 0.20 0.05 0.03 0.10 0.14 0.06
4.0: 0.30 0.07 0.09 0.11 0.09 0.21
4.2: 0.11 0.03 0.05 0.02 0.03 0.08
4.4: 0.23 0.05 0.12 0.04 0.08 0.15
4.6: 0.11 0.03 0.07 0.01 0.05 0.06
4.8: 0.22 0.05 0.14 0.00 0.12 0.10
5.0: 0.25 0.06 0.15 0.02 0.12 0.13
5.2: 0.15 0.04 0.09 0.01 0.07 0.08
5.4: 0.26 0.07 0.17 0.00 0.14 0.13
5.6: 0.33 0.09 0.20 0.00 0.16 0.17
5.8: 0.09 0.03 0.02 0.00 0.04 0.04
6.0: 0.01 0.00 0.00 0.00 0.01 0.01
6.2: 0.01 0.00 0.00 0.00 0.00 0.00
6.4: 0.07 0.02 0.00 0.00 0.03 0.03
6.6: 0.01 0.00 0.00 0.00 0.00 0.01
6.8: 0.01 0.00 0.00 0.00 0.00 0.00
7.0: 0.07 0.03 0.00 0.00 0.03 0.03
7.2: 0.06 0.02 0.00 0.00 0.03 0.03
7.4: 0.07 0.03 0.00 0.00 0.03 0.04
8.8: 0.01 0.00 0.00 0.00 0.00 0.00
9.0: 0.03 0.00 0.00 0.00 0.01 0.01
9.2: 0.06 0.00 0.00 0.00 0.03 0.03
9.4: 0.05 0.00 0.00 0.00 0.02 0.02
9.6: 0.05 0.00 0.00 0.00 0.02 0.02
9.8: 0.10 0.01 0.00 0.00 0.05 0.05
10.0: 0.06 0.01 0.00 0.00 0.03 0.03
10.2: 0.10 0.01 0.00 0.00 0.05 0.05
10.4: 0.11 0.01 0.00 0.00 0.06 0.05
10.6: 0.13 0.01 0.00 0.00 0.06 0.06
10.8: 0.18 0.02 0.00 0.00 0.09 0.09
11.0: 0.18 0.02 0.00 0.00 0.09 0.09
11.2: 0.20 0.03 0.00 0.00 0.10 0.10
11.4: 0.15 0.02 0.00 0.00 0.07 0.07
11.6: 0.15 0.02 0.00 0.00 0.07 0.07
11.8: 0.21 0.03 0.00 0.00 0.11 0.11
12.0: 0.17 0.02 0.00 0.00 0.08 0.09
12.2: 0.18 0.02 0.00 0.00 0.09 0.09
12.4: 0.24 0.03 0.00 0.00 0.12 0.12
12.6: 0.31 0.04 0.00 0.00 0.15 0.16
12.8: 0.24 0.03 0.00 0.00 0.12 0.12
13.0: 0.26 0.03 0.00 0.00 0.13 0.13
13.2: 0.21 0.03 0.00 0.00 0.11 0.11
13.4: 0.20 0.03 0.00 0.00 0.10 0.10
13.6: 0.24 0.03 0.00 0.00 0.12 0.12
13.8: 0.19 0.02 0.00 0.00 0.09 0.09

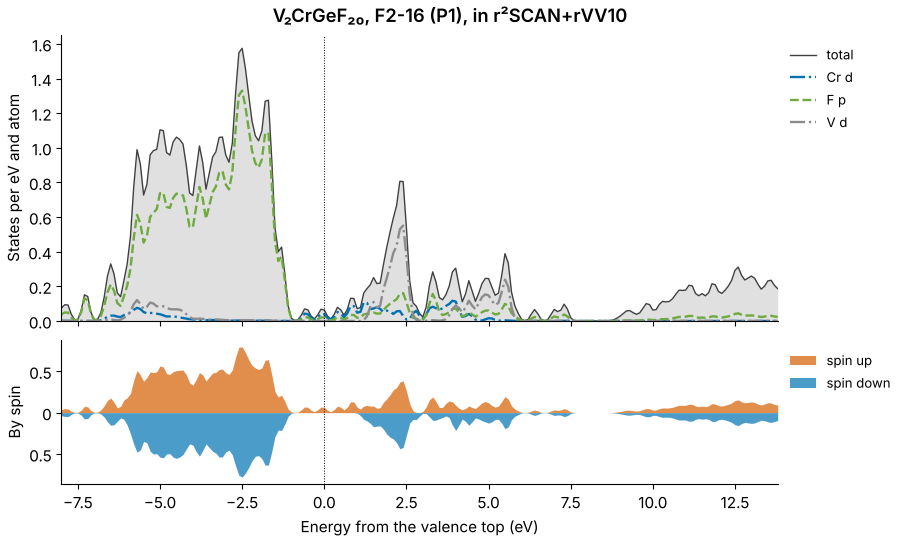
Density of states of F2-16, smeared by 0.1 eV. The gap on the k-mesh is 0.41 eV. The valence top has most weight on Cr d, and the conduction bottom on Cr d. No bands along a path were calculated for this cell of 48 atoms.
